# Adsorption of small molecules: TaTlRuO5, polymorph S9

The nominal charges in TaTlRuO5 are Ta +5, Tl +1, Ru +4 and O -2.

## Set-up

The slabs are cut from polymorph S9, as DFT relaxed it. Its indices are those of the surface energies.

The adsorption energy is E = E_both − E_slab − E_molecule, which is negative where the molecule binds. It bears on how the crystal takes to air, and on its use as a sensor or a catalyst.

The face is (001), on its best cut. It is in a slab of 96 atoms whose surface cell is 9.57 by 7.22 Å at 90.0°, with one molecule in it. The sites are searched in PET-MAD, an open machine-learned potential trained on r²SCAN, with the D3 dispersion correction added. D3 alone treats Ru as Ag. In each try the molecule is turned at random, lowered at a random place until it touches, and relaxed together with 12 of the slab's atoms. Those over 4 Å under the top are held. So are the magnetic atoms and their nearest neighbours, out to 1.15 times each one's shortest distance, where PET-OMat had relaxed them, since PET-MAD has no spin. Any binding to them is therefore unsure, in either direction. Water is also started split, as OH and H. A molecule counts as split if its own bonds have changed. After each try the molecule is taken away and the face relaxed again. If that lies over 0.05 eV under the clean face, the molecule has also set off a change of the face, and E_slab is the changed face's energy. A try doesn't count if it gains over 6 eV, if it only swaps an H with the slab, or if the molecule or a piece of it ends over 4.5 Å from the slab.

## The search

PET-MAD returned −791.4927 eV for the clean slab, and the following for the molecules alone.

| Molecule | Energy (eV) | Bonds (Å) |
| --- | --- | --- |
| H₂O | −15.3019 | O–H 0.96, O–H 0.96 |
| CO₂ | −24.7570 | C–O 1.16, C–O 1.16 |
| CO | −16.0395 | O–C 1.13 |
| NH₃ | −20.7768 | N–H 1.01, N–H 1.01, N–H 1.01 |

### H₂O

The contacts are the shortest distance from each of the molecule's elements to the slab, and name the molecule's atom first. The height is its mean above the face's outermost atom.

| Started | Ended | Energy (eV) | E_slab (eV) | Adsorption energy (eV) | Its bonds (Å) | Closest contacts (Å) | Height (Å) | Face's largest move (Å) | Counts |
| --- | --- | --- | --- | --- | --- | --- | --- | --- | --- |
| split | split | −808.3780 | −791.4927 | −1.583 | O–H 0.96 | H–O 0.99, O–Ta 2.00 | 0.44 | 1.56 | yes |
| split | split | −808.3759 | −791.4927 | −1.581 | O–H 0.96 | H–O 0.99, O–Ta 2.00 | 0.45 | 1.55 | yes |
| split | split | −808.1673 | −791.4927 | −1.373 | O–H 0.96 | H–O 0.98, O–Ta 2.00 | 0.62 | 1.38 | yes |
| split | split | −808.1282 | −791.4927 | −1.334 | O–H 0.96 | H–O 0.98, O–Ta 2.01 | 0.64 | 1.43 | yes |
| split | split | −807.7191 | −791.4927 | −0.925 | O–H 0.99 | H–O 0.97, O–Ta 1.94 | −1.88 | 3.05 | yes |
| whole | whole | −807.6685 | −791.4927 | −0.874 | O–H 0.97, O–H 0.97 | H–O 2.02, O–Ta 2.26 | 1.73 | 0.12 | yes |
| whole | whole | −807.6436 | −791.4927 | −0.849 | O–H 0.97, O–H 0.97 | H–O 2.03, O–Ta 2.26 | 1.73 | 0.12 | yes |
| whole | whole | −807.6435 | −791.4927 | −0.849 | O–H 0.97, O–H 0.97 | H–O 2.06, O–Ta 2.26 | 1.74 | 0.11 | yes |
| whole | whole | −807.6425 | −791.4927 | −0.848 | O–H 0.97, O–H 0.97 | H–O 2.04, O–Ta 2.26 | 1.74 | 0.12 | yes |
| whole | whole | −807.5430 | −791.4927 | −0.748 | O–H 0.96, O–H 0.97 | H–O 1.98, O–Ta 2.29 | 1.84 | 0.08 | yes |
| whole | whole | −807.5404 | −791.4927 | −0.746 | O–H 0.96, O–H 0.98 | H–O 1.88, O–Ta 2.30 | 1.80 | 0.10 | yes |
| whole | whole | −807.5369 | −791.4927 | −0.742 | O–H 0.96, O–H 0.98 | H–O 1.87, O–Ta 2.30 | 1.77 | 0.10 | yes |
| split | split | −807.3616 | −791.4927 | −0.567 | O–H 0.96 | H–O 0.96, O–Ta 1.94 | 0.90 | 0.38 | yes |
| whole | whole | −807.2340 | −791.4927 | −0.439 | O–H 0.96, O–H 0.98 | H–O 1.72, O–O 2.66 | 2.18 | 0.13 | yes |
| whole | whole | −807.2337 | −791.4927 | −0.439 | O–H 0.96, O–H 0.98 | H–O 1.72, O–O 2.66 | 2.16 | 0.12 | yes |
| whole | whole | −807.2277 | −791.4927 | −0.433 | O–H 0.96, O–H 0.98 | H–O 1.74, O–O 2.68 | 2.13 | 0.11 | yes |
| split | whole | −807.2213 | −791.4927 | −0.427 | O–H 0.96, O–H 0.98 | H–O 1.72, O–O 2.66 | 2.20 | 0.13 | yes |
| whole | whole | −807.2207 | −791.4927 | −0.426 | O–H 0.96, O–H 0.98 | H–O 1.73, O–O 2.66 | 2.17 | 0.15 | yes |
| split | whole | −807.2196 | −791.4927 | −0.425 | O–H 0.96, O–H 0.98 | H–O 1.73, O–O 2.66 | 2.22 | 0.15 | yes |
| whole | whole | −807.2195 | −791.4927 | −0.425 | O–H 0.96, O–H 0.98 | H–O 1.73, O–O 2.66 | 2.18 | 0.13 | yes |
| split | whole | −807.2190 | −791.4927 | −0.424 | O–H 0.96, O–H 0.98 | H–O 1.73, O–O 2.66 | 2.17 | 0.12 | yes |
| whole | whole | −807.2157 | −791.4927 | −0.421 | O–H 0.96, O–H 0.98 | H–O 1.73, O–O 2.66 | 2.19 | 0.17 | yes |
| split | whole | −807.2118 | −791.4927 | −0.417 | O–H 0.96, O–H 0.98 | H–O 1.76, O–O 2.69 | 2.17 | 0.12 | yes |
| whole | whole | −807.2016 | −791.4927 | −0.407 | O–H 0.96, O–H 0.98 | H–O 1.76, O–O 2.68 | 2.13 | 0.14 | yes |
| split | split | −806.8811 | −791.4927 | −0.087 | O–H 0.96 | H–O 0.97, O–Tl 2.30 | −1.72 | 3.07 | yes |
| split | split | −805.3887 | −791.4927 | 1.406 | O–H 0.96 | H–Tl 1.65, O–Ta 1.93 | 1.36 | 0.83 | yes |
| split | split | −804.7280 | −791.4927 | 2.067 | O–H 0.97 | H–Tl 1.84, O–Tl 2.21 | 0.97 | 1.81 | yes |
| split | split | −803.7196 | −791.4927 | 3.075 | O–H 1.01 | O–O 1.47, H–Ta 1.83 | 1.40 | 0.36 | yes |

### CO₂

| Started | Ended | Energy (eV) | E_slab (eV) | Adsorption energy (eV) | Its bonds (Å) | Closest contacts (Å) | Height (Å) | Face's largest move (Å) | Counts |
| --- | --- | --- | --- | --- | --- | --- | --- | --- | --- |
| whole | whole | −816.7262 | −791.4927 | −0.477 | C–O 1.15, C–O 1.17 | C–O 2.68, O–Ta 2.68 | 2.49 | 0.05 | yes |
| whole | whole | −816.7211 | −791.4927 | −0.471 | C–O 1.15, C–O 1.17 | O–Ta 2.61, C–O 2.68 | 2.52 | 0.03 | yes |
| whole | whole | −816.7157 | −791.4927 | −0.466 | C–O 1.15, C–O 1.17 | O–Ta 2.65, C–O 2.67 | 2.45 | 0.06 | yes |
| whole | whole | −816.7144 | −791.4927 | −0.465 | C–O 1.15, C–O 1.17 | O–Ta 2.64, C–O 2.72 | 2.49 | 0.04 | yes |
| whole | whole | −816.7126 | −791.4927 | −0.463 | C–O 1.15, C–O 1.17 | O–Ta 2.65, C–O 2.71 | 2.45 | 0.05 | yes |
| whole | whole | −816.7038 | −791.4927 | −0.454 | C–O 1.16, C–O 1.16 | O–Ta 2.68, C–O 2.87 | 2.47 | 0.08 | yes |
| whole | whole | −816.6938 | −791.4927 | −0.444 | C–O 1.16, C–O 1.16 | O–Ta 2.70, C–O 2.98 | 2.49 | 0.05 | yes |
| whole | whole | −816.6257 | −791.4927 | −0.376 | C–O 1.16, C–O 1.16 | C–O 2.75, O–O 2.99 | 2.58 | 0.03 | yes |
| whole | whole | −816.6235 | −791.4927 | −0.374 | C–O 1.16, C–O 1.16 | C–O 2.77, O–O 3.02 | 2.58 | 0.03 | yes |
| whole | whole | −816.6120 | −791.4927 | −0.362 | C–O 1.16, C–O 1.16 | C–O 2.78, O–O 3.01 | 2.64 | 0.05 | yes |
| whole | whole | −816.6037 | −791.4927 | −0.354 | C–O 1.16, C–O 1.16 | C–O 2.79, O–O 2.98 | 2.69 | 0.08 | yes |
| whole | whole | −816.5709 | −791.4927 | −0.321 | C–O 1.16, C–O 1.16 | O–Tl 3.23, C–O 3.38 | 2.78 | 0.02 | yes |
| whole | whole | −816.5386 | −791.4927 | −0.289 | C–O 1.16, C–O 1.16 | C–Tl 3.36, O–Tl 3.48 | 2.90 | 0.08 | yes |
| whole | whole | −816.5000 | −791.4927 | −0.250 | C–O 1.16, C–O 1.16 | O–Tl 3.24, C–Tl 3.86 | 3.46 | 0.05 | yes |

### CO

| Started | Ended | Energy (eV) | E_slab (eV) | Adsorption energy (eV) | Its bonds (Å) | Closest contacts (Å) | Height (Å) | Face's largest move (Å) | Counts |
| --- | --- | --- | --- | --- | --- | --- | --- | --- | --- |
| whole | whole | −808.0462 | −791.4927 | −0.514 | O–C 1.12 | C–Ta 2.32, O–Ta 3.44 | 2.33 | 0.05 | yes |
| whole | whole | −808.0453 | −791.4927 | −0.513 | O–C 1.12 | C–Ta 2.32, O–O 3.44 | 2.32 | 0.06 | yes |
| whole | whole | −807.6851 | −791.4927 | −0.153 | O–C 1.13 | O–O 3.43, C–O 3.46 | 2.95 | 0.09 | yes |
| whole | whole | −807.6758 | −791.4927 | −0.144 | O–C 1.13 | C–Tl 3.47, O–Tl 3.77 | 3.08 | 0.05 | yes |
| whole | whole | −807.6716 | −791.4927 | −0.139 | O–C 1.13 | C–O 3.12, O–O 3.32 | 2.79 | 0.04 | yes |
| whole | whole | −807.6690 | −791.4927 | −0.137 | O–C 1.13 | C–O 3.06, O–O 3.27 | 2.86 | 0.02 | yes |
| whole | whole | −807.6665 | −791.4927 | −0.134 | O–C 1.13 | C–O 3.16, O–O 3.31 | 2.93 | 0.02 | yes |
| whole | whole | −807.6644 | −791.4927 | −0.132 | O–C 1.13 | C–Tl 3.40, O–Tl 3.75 | 3.07 | 0.05 | yes |
| whole | whole | −807.6612 | −791.4927 | −0.129 | O–C 1.13 | C–O 2.89, O–O 3.10 | 2.84 | 0.03 | yes |
| whole | whole | −807.6597 | −791.4927 | −0.128 | O–C 1.13 | C–Tl 3.32, O–Tl 3.78 | 3.08 | 0.04 | yes |
| whole | whole | −807.6560 | −791.4927 | −0.124 | O–C 1.13 | C–Tl 3.36, O–O 3.68 | 3.01 | 0.07 | yes |
| whole | whole | −807.6529 | −791.4927 | −0.121 | O–C 1.13 | O–O 3.31, C–O 3.49 | 3.05 | 0.02 | yes |
| whole | whole | −807.6522 | −791.4927 | −0.120 | O–C 1.13 | C–Tl 3.26, O–O 3.50 | 2.89 | 0.03 | yes |
| whole | whole | −807.6387 | −791.4927 | −0.107 | O–C 1.13 | O–O 3.21, C–O 3.58 | 3.12 | 0.02 | yes |

### NH₃

| Started | Ended | Energy (eV) | E_slab (eV) | Adsorption energy (eV) | Its bonds (Å) | Closest contacts (Å) | Height (Å) | Face's largest move (Å) | Counts |
| --- | --- | --- | --- | --- | --- | --- | --- | --- | --- |
| whole | whole | −813.3209 | −791.4927 | −1.051 | N–H 1.01, N–H 1.01, N–H 1.01 | N–Ta 2.29, H–O 2.44 | 2.03 | 0.09 | yes |
| whole | whole | −813.3209 | −791.4927 | −1.051 | N–H 1.01, N–H 1.01, N–H 1.01 | N–Ta 2.29, H–O 2.39 | 2.02 | 0.08 | yes |
| whole | whole | −813.3198 | −791.4927 | −1.050 | N–H 1.01, N–H 1.01, N–H 1.01 | N–Ta 2.29, H–O 2.43 | 2.03 | 0.07 | yes |
| whole | whole | −812.6726 | −791.4927 | −0.403 | N–H 1.01, N–H 1.01, N–H 1.02 | H–O 2.19, N–Tl 2.78 | 2.41 | 0.11 | yes |
| whole | whole | −812.6519 | −791.4927 | −0.382 | N–H 1.01, N–H 1.01, N–H 1.01 | H–O 2.34, N–Tl 2.78 | 2.39 | 0.12 | yes |
| whole | whole | −812.6493 | −791.4927 | −0.380 | N–H 1.01, N–H 1.01, N–H 1.02 | H–O 2.21, N–Tl 2.79 | 2.43 | 0.15 | yes |
| whole | whole | −812.6477 | −791.4927 | −0.378 | N–H 1.01, N–H 1.01, N–H 1.01 | H–O 2.26, N–Tl 2.77 | 2.43 | 0.12 | yes |
| whole | whole | −812.6286 | −791.4927 | −0.359 | N–H 1.01, N–H 1.01, N–H 1.01 | H–O 2.28, N–Tl 2.74 | 2.47 | 0.06 | yes |
| whole | whole | −812.4736 | −791.4927 | −0.204 | N–H 1.01, N–H 1.01, N–H 1.02 | H–O 2.23, N–O 3.22 | 2.48 | 0.08 | yes |
| whole | whole | −812.4624 | −791.4927 | −0.193 | N–H 1.01, N–H 1.01, N–H 1.02 | H–O 2.24, N–O 3.25 | 2.60 | 0.11 | yes |
| whole | whole | −812.4622 | −791.4927 | −0.193 | N–H 1.01, N–H 1.01, N–H 1.01 | H–O 2.76, N–Tl 3.24 | 2.53 | 0.04 | yes |
| whole | whole | −812.4517 | −791.4927 | −0.182 | N–H 1.01, N–H 1.01, N–H 1.01 | H–O 2.64, N–Tl 3.36 | 2.52 | 0.11 | yes |
| whole | whole | −812.4414 | −791.4927 | −0.172 | N–H 1.01, N–H 1.01, N–H 1.01 | H–O 3.07, N–Tl 3.35 | 2.73 | 0.06 | yes |
| whole | whole | −812.3804 | −791.4927 | −0.111 | N–H 1.01, N–H 1.01, N–H 1.02 | H–O 2.12, N–O 3.11 | 3.01 | 0.05 | yes |

For the most strongly bound try, H₂O, split, E = −808.3780 − (−791.4927) − (−15.3019) = −1.583 eV. The whole search took 8 minutes on a machine with 60 CPU cores.

## Result

| Molecule | PET-MAD (eV) | Closest contacts (Å) |
| --- | --- | --- |
| H₂O, split | −1.58 | H–O 0.99, O–Ta 2.00 |
| NH₃ | −1.05 | N–Ta 2.29, H–O 2.44 |
| H₂O | −0.87 | H–O 2.02, O–Ta 2.26 |
| CO | −0.51 | C–Ta 2.32, O–Ta 3.44 |
| CO₂ | −0.48 | C–O 2.68, O–Ta 2.68 |

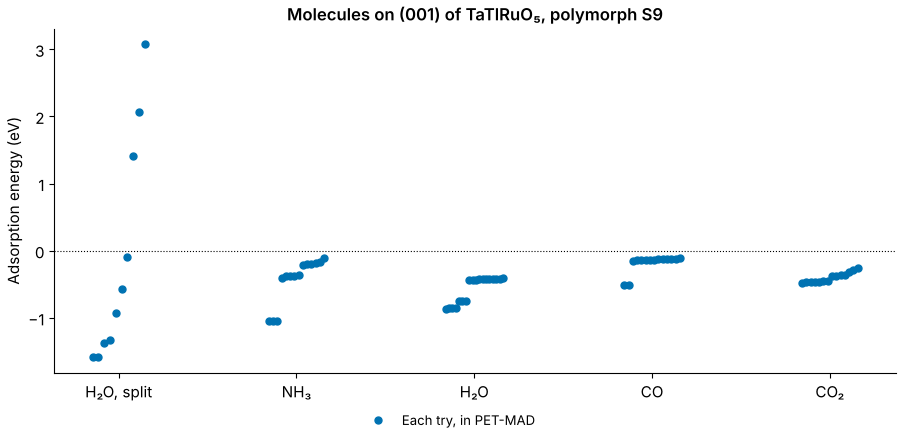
The adsorption energy at the end of each try that counts. Below zero the molecule is bound.

## Limits

These are static energies at 0 K for one molecule in each cell, with no zero-point energy or entropy. No barrier to splitting was calculated, and a search from random starts can miss the lowest site. Molecules with a spin, such as O₂, were left out, as PET-MAD has none. CO₂ was only started straight, and its lowest try stayed nearly so. Bent and bonded to the face, it might bind far more strongly. Under H₂O, split, an atom of the face moves 1.6 Å. Spin–orbit coupling is left out, though it is strong in Ta and Tl. No try has a value in DFT, so these have no error bar.

## Warnings and later runs

These are from the report's output for this calculation, and apply here too.

PET-MAD usually overbinds CO₂. On other faces, DFT bound it more weakly in 95% of 257 checks, by a median of 0.15 eV, or 28%.
